# Bound pairs of defects: K3AgSe2O6, polymorph F2

The nominal charges in K3AgSe2O6 are K +1, Ag +1, Se +4 and O -2.

Defects of opposite charge attract, and two antisites that undo each other can sit side by side. So the cheapest neutral exchanges or pairs of vacancies were put in one cell and relaxed, the first on its chosen site and the second on the nearest site of its kind. A vacancy near its own interstitial wasn't tried. Such a pair may heal, but where it doesn't it can be much cheaper than the two apart. Such a cell is neutral, but its dipole still meets its images. That is taken away as for two point charges, of the size that the two have when apart, in the static permittivity, and half of it joins the error bar, taken at their nominal charges if those are larger.

The supercell of 108 atoms, the settings of VASP's r²SCAN+rVV10, the formation energy and the crystal's chemical potentials are those of the native point defects. There the perfect cell's energy was −1055.3745 eV, and HSE06's band edges gave E_v = −0.938 eV and a gap of 4.33 eV.

## The Ag-on-K antisite with the K-on-Ag antisite

The two sites are 3.40 Å apart in the perfect crystal. VASP printed this energy after each step of the relaxation, in eV, and then these last iterations.

```
   1 F= -.10533716E+04 E0= -.10533716E+04  d E =-.328673E-20
   1 F= -.10543320E+04 E0= -.10543320E+04  d E =-.105433E+04
   2 F= -.10546149E+04 E0= -.10546149E+04  d E =-.105461E+04
   3 F= -.10546834E+04 E0= -.10546834E+04  d E =-.105468E+04
   4 F= -.10546568E+04 E0= -.10546568E+04  d E =-.105466E+04
   5 F= -.10549087E+04 E0= -.10549087E+04  d E =-.105491E+04
   6 F= -.10548885E+04 E0= -.10548885E+04  d E =-.105489E+04
   7 F= -.10550345E+04 E0= -.10550345E+04  d E =-.105503E+04
   8 F= -.10549629E+04 E0= -.10549629E+04  d E =-.105496E+04
   9 F= -.10550842E+04 E0= -.10550842E+04  d E =-.105508E+04
  10 F= -.10550702E+04 E0= -.10550702E+04  d E =-.105507E+04
  11 F= -.10550934E+04 E0= -.10550934E+04  d E =-.105509E+04
  12 F= -.10550826E+04 E0= -.10550826E+04  d E =-.105508E+04
  13 F= -.10551097E+04 E0= -.10551097E+04  d E =-.105511E+04
  14 F= -.10550787E+04 E0= -.10550787E+04  d E =-.105508E+04
  15 F= -.10551190E+04 E0= -.10551190E+04  d E =-.105512E+04
  16 F= -.10551130E+04 E0= -.10551130E+04  d E =-.105511E+04
  17 F= -.10551214E+04 E0= -.10551214E+04  d E =-.105512E+04
  18 F= -.10551148E+04 E0= -.10551148E+04  d E =-.105511E+04
  19 F= -.10551239E+04 E0= -.10551239E+04  d E =-.105512E+04
  20 F= -.10551200E+04 E0= -.10551200E+04  d E =-.105512E+04
  21 F= -.10551255E+04 E0= -.10551255E+04  d E =-.105513E+04
   1 F= -.10551231E+04 E0= -.10551231E+04  d E =-.296864E-20

       N       E                     dE             d eps       ncg     rms          rms(c)
...
DAV:   3    -0.105513520112E+04    0.73363E-01   -0.19211E-01   855   0.115E+00    0.716E-01
DAV:   4    -0.105512601721E+04    0.91839E-02   -0.10316E-01   855   0.748E-01    0.405E-01
DAV:   5    -0.105512422729E+04    0.17899E-02   -0.22653E-02   825   0.341E-01    0.185E-01
DAV:   6    -0.105512365680E+04    0.57050E-03   -0.27408E-03   780   0.175E-01    0.110E-01
DAV:   7    -0.105512328683E+04    0.36996E-03   -0.85847E-04   630   0.120E-01    0.606E-02
DAV:   8    -0.105512310870E+04    0.17813E-03   -0.53463E-04   465   0.101E-01
   1 F= -.10551231E+04 E0= -.10551231E+04  d E =-.296864E-20

  free  energy   TOTEN  =     -1055.12310870 eV
  energy  without entropy=    -1055.12310870  energy(sigma->0) =    -1055.12310870
```

With the other k-point the same atoms gave this.

```
   1 F= -.10551168E+04 E0= -.10551168E+04  d E =-.577620E-17
```

Among the native defects, the two relaxed states gave these values.

| State | E_defect − E_perfect (eV) | Far atoms' constant (V) | E_corr (eV) | E_f against the pure elements, at E_F = 0 (eV) |
|---|---|---|---|---|
| Ag-on-K antisite at 0 | −12.145 | 0.000 | 0.000 | 3.18 |
| K-on-Ag antisite at 0 | 12.502 | 0.000 | 0.000 | −2.82 |

The pair's cell lies −1055.1231 − (−1055.3745) = 0.251 eV from the perfect one, and its largest force ended at 0.171 eV/Å. The relaxation and the second sampling of k took 13 min of wall time on 60 CPU cores. Far apart the two are cheapest at charges 0 and 0, where they cost (−12.145) + (0.000) + (12.502) + (0.000) = 0.357 eV, counting each one's difference and its correction. Their binding energy is 0.357 − (0.251) = 0.11 ± 0.01 eV, where a positive value means that they attract. The error bar covers the k-points, the corrections and the three relaxations, and leaves out strain between images and the functional. An exchange adds and removes nothing, so the pair costs 0.25 eV under any conditions.

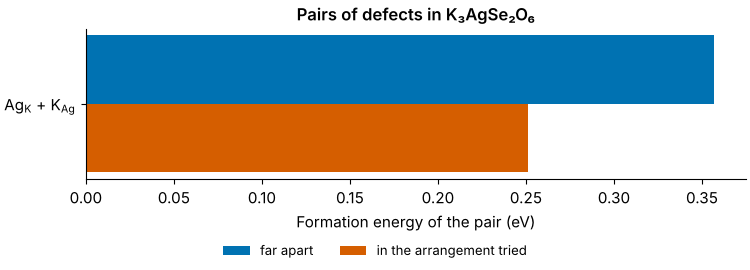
Each neutral pair's formation energy with its two defects far apart, and with the second on the nearest site of its kind to the first one's chosen site, which needn't be the closest pair in the crystal. The difference is their binding energy. A subscript is the site.

One arrangement of each pair was tried: the first defect on its chosen site, and the second on the nearest to that, which needn't be its own best. Another may bind more strongly.
